# Valence photoemission: Ba5Mg4Br18, polymorph S1

The nominal charges in Ba5Mg4Br18 are Ba +2, Mg +2 and Br -1.

An X-ray ejects a valence electron from close to a nucleus, where its orbital is much as in the free atom. So the spectrum is the density of filled states, with each element's s, p, d and f parts weighted by that atomic shell's cross-section: I(E) = Σ (σ/s) × D(E), with s the share that is explained below. The weights fall at different rates as the photons harden, so two photon energies tell the orbitals apart.

The states are from r²SCAN, at a cutoff of 500 eV, on the structure that r²SCAN+rVV10 relaxed, and are repeated in LAK, a meta-GGA of another design, for an error bar. Their energies are Kohn–Sham levels, which put localised bands at too small a binding energy. Spin–orbit splitting, satellites, lifetimes and the angle of emission are left out. Spectra are broadened to 0.6 eV at half height.

A cross-section is for a whole electron, while D(E) counts only the part of each state that lies inside the atoms' spheres. So each cross-section is divided by the share of the free atom's orbital that lies inside the same sphere. That is rough where the share is small, as for a cation's empty outer shells.

Nothing bound by more than 34 eV is shown.

Polymorph S1 has the space group P1 and 27 atoms in its cell.

For reference, BaBr2 and MgBr2 are relaxed in the same way and put through the same calculation. They made up the lowest mixture of competing phases at 0 K in the learned potential of the structure search. DFT may favour another mixture, so a sample that split could hold other phases, with other spectra.

The cross-sections are calculated for free atoms in their ground configurations, in the Hartree–Fock–Slater model, without relativity. For each electron of a shell l they are σ = (4π²αω/3)[l R(l − 1)² + (l + 1) R(l + 1)²]/(2l + 1), with R the radial dipole integral to the continuum. Each orbital is given the cross-section of the element's outermost shell of that kind. Where the filled s or p shell beneath is in the valence too, states within 6 eV of that deep band's peak are given the deep shell's cross-section instead. A d or f part with no such shell in the valence is mostly the neighbours' tails, and gets no weight.

| Shell | Level in the free atom (eV) | Barns per electron at 1.5 keV | Barns per electron at 6 keV | Radius set for the sphere (Å) | Share inside it |
| --- | --- | --- | --- | --- | --- |
| Mg 3s | -6.9 | 190 | 5.1 | 1.41 | 0.42 |
| Mg 3p | -3.6 | 13.9 | 0.0991 | 1.41 | 0.15 |
| Br 4s | -23.4 | 1240 | 75.1 | 1.2 | 0.854 |
| Br 4p | -11.2 | 868 | 23.5 | 1.2 | 0.684 |
| Ba 6s | -4.5 | 146 | 10.2 | 1.45 | 0.0748 |
| Ba 5s | -36.0 | 1490 | 103 | 1.45 | 0.961 |
| Ba 6p | -2.7 | 70.7 | 3.51 | 1.45 | 0.0259 |
| Ba 5p | -22.9 | 1370 | 68.1 | 1.45 | 0.907 |
| Ba 5d | -4.9 | 552 | 9.43 | 1.45 | 0.538 |

## Ba5Mg4Br18, polymorph S1

In r²SCAN, on a 4×4×2 mesh, the highest filled level is at 0.5582 eV. The settings and the last cycles are below, and then, as a sample of VASP's projections, those of the highest filled band at the first k-point. The atoms are 4 Mg, 18 Br, 5 Ba, in that order.

```
ENCUT = 500
ISMEAR = 0
SIGMA = 0.03
METAGGA = R2SCAN
LORBIT = 1
RWIGS = 1.41 1.2 1.45

       N       E                     dE             d eps       ncg     rms          rms(c)
DAV:   6    -0.452060342271E+03    0.27341E-03   -0.12944E-03  6296   0.100E-01    0.215E-02
DAV:   7    -0.452060353079E+03   -0.10807E-04   -0.17354E-04  5912   0.526E-02
   1 F= -.45206035E+03 E0= -.45206035E+03  d E =-.603825E-24

band    92 # energy    0.55824591 # occ.  2.00000000
ion      s     py     pz     px    dxy    dyz    dz2    dxz  x2-y2  fy3x2   fxyz   fyz2    fz3   fxz2   fzx2    fx3    tot
    1  0.000  0.000  0.000  0.000  0.000  0.000  0.000  0.000  0.000  0.000  0.000  0.000  0.000  0.000  0.000  0.000  0.000
    2  0.000  0.000  0.000  0.000  0.000  0.000  0.000  0.000  0.000  0.000  0.000  0.000  0.000  0.000  0.000  0.000  0.000
    3  0.000  0.000  0.000  0.000  0.000  0.000  0.000  0.000  0.000  0.000  0.000  0.000  0.000  0.000  0.000  0.000  0.000
    4  0.000  0.000  0.000  0.006  0.001  0.000  0.000  0.000  0.000  0.001  0.000  0.000  0.000  0.000  0.000  0.001  0.009
    5  0.000  0.000  0.000  0.000  0.000  0.000  0.000  0.000  0.000  0.000  0.000  0.000  0.000  0.000  0.000  0.000  0.000
    6  0.000  0.004  0.005  0.011  0.000  0.000  0.000  0.000  0.000  0.000  0.000  0.000  0.000  0.000  0.000  0.000  0.020
    7  0.000  0.001  0.001  0.000  0.000  0.000  0.000  0.000  0.000  0.000  0.000  0.000  0.000  0.000  0.000  0.000  0.002
    8  0.000  0.000  0.000  0.001  0.000  0.000  0.000  0.000  0.000  0.000  0.000  0.000  0.000  0.000  0.000  0.000  0.001
    9  0.000  0.002  0.000  0.026  0.000  0.000  0.000  0.000  0.000  0.000  0.000  0.000  0.000  0.000  0.000  0.000  0.028
   10  0.000  0.000  0.002  0.241  0.000  0.000  0.000  0.000  0.000  0.000  0.000  0.000  0.000  0.000  0.000  0.000  0.243
   11  0.000  0.001  0.007  0.038  0.000  0.000  0.000  0.000  0.000  0.000  0.000  0.000  0.000  0.000  0.000  0.000  0.046
   12  0.000  0.000  0.000  0.000  0.000  0.000  0.000  0.000  0.000  0.000  0.000  0.000  0.000  0.000  0.000  0.000  0.001
   13  0.000  0.000  0.001  0.002  0.000  0.000  0.000  0.000  0.000  0.000  0.000  0.000  0.000  0.000  0.000  0.000  0.003
   14  0.000  0.028  0.000  0.219  0.000  0.000  0.000  0.000  0.000  0.000  0.000  0.000  0.000  0.000  0.000  0.000  0.248
   15  0.000  0.000  0.000  0.001  0.000  0.000  0.000  0.000  0.000  0.000  0.000  0.000  0.000  0.000  0.000  0.000  0.001
   16  0.000  0.000  0.000  0.000  0.000  0.000  0.000  0.000  0.000  0.000  0.000  0.000  0.000  0.000  0.000  0.000  0.000
   17  0.000  0.000  0.000  0.001  0.000  0.000  0.000  0.000  0.000  0.000  0.000  0.000  0.000  0.000  0.000  0.000  0.001
   18  0.000  0.000  0.003  0.005  0.000  0.000  0.000  0.000  0.000  0.000  0.000  0.000  0.000  0.000  0.000  0.000  0.008
   19  0.000  0.000  0.000  0.000  0.000  0.000  0.000  0.000  0.000  0.000  0.000  0.000  0.000  0.000  0.000  0.000  0.000
   20  0.000  0.000  0.001  0.021  0.000  0.000  0.000  0.000  0.000  0.000  0.000  0.000  0.000  0.000  0.000  0.000  0.022
   21  0.000  0.000  0.000  0.000  0.000  0.000  0.000  0.000  0.000  0.000  0.000  0.000  0.000  0.000  0.000  0.000  0.000
   22  0.000  0.000  0.000  0.001  0.000  0.000  0.000  0.000  0.000  0.000  0.000  0.000  0.000  0.000  0.000  0.000  0.001
   23  0.000  0.000  0.000  0.002  0.000  0.000  0.000  0.002  0.000  0.000  0.000  0.000  0.000  0.000  0.000  0.000  0.005
   24  0.000  0.000  0.000  0.001  0.000  0.000  0.000  0.000  0.000  0.000  0.000  0.000  0.000  0.000  0.000  0.000  0.002
   25  0.000  0.000  0.000  0.000  0.000  0.000  0.000  0.000  0.000  0.000  0.000  0.000  0.000  0.000  0.000  0.000  0.000
   26  0.000  0.000  0.000  0.000  0.000  0.000  0.000  0.000  0.000  0.000  0.000  0.000  0.000  0.000  0.000  0.000  0.000
   27  0.000  0.000  0.001  0.001  0.000  0.000  0.000  0.002  0.000  0.000  0.000  0.000  0.000  0.001  0.000  0.000  0.006
tot    0.001  0.037  0.021  0.578  0.002  0.001  0.001  0.004  0.001  0.001  0.000  0.000  0.001  0.001  0.000  0.001  0.651
```

In LAK, on a 4×4×2 mesh, the highest filled level is at 0.6037 eV. The settings and the last cycles are below, and then, as a sample of VASP's projections, those of the highest filled band at the first k-point. The atoms are 4 Mg, 18 Br, 5 Ba, in that order.

```
ENCUT = 500
ISMEAR = 0
SIGMA = 0.03
METAGGA = LAK
LORBIT = 1
RWIGS = 1.41 1.2 1.45

       N       E                     dE             d eps       ncg     rms          rms(c)
DAV:   7     0.432886904630E+03   -0.55839E-04   -0.68924E-04  7320   0.107E-01    0.768E-02
DAV:   8     0.432886918685E+03    0.14055E-04   -0.23883E-04  5976   0.499E-02
   1 F= 0.43288692E+03 E0= 0.43288692E+03  d E =-.366121E-19

band    92 # energy    0.60369832 # occ.  2.00000000
ion      s     py     pz     px    dxy    dyz    dz2    dxz  x2-y2  fy3x2   fxyz   fyz2    fz3   fxz2   fzx2    fx3    tot
    1  0.000  0.000  0.000  0.000  0.000  0.000  0.000  0.000  0.000  0.000  0.000  0.000  0.000  0.000  0.000  0.000  0.000
    2  0.000  0.000  0.000  0.000  0.000  0.000  0.000  0.000  0.000  0.000  0.000  0.000  0.000  0.000  0.000  0.000  0.000
    3  0.000  0.000  0.000  0.000  0.000  0.000  0.000  0.000  0.000  0.000  0.000  0.000  0.000  0.000  0.000  0.000  0.000
    4  0.000  0.000  0.000  0.006  0.001  0.000  0.000  0.000  0.000  0.001  0.000  0.000  0.000  0.000  0.000  0.001  0.009
    5  0.000  0.000  0.000  0.000  0.000  0.000  0.000  0.000  0.000  0.000  0.000  0.000  0.000  0.000  0.000  0.000  0.000
    6  0.000  0.004  0.005  0.010  0.000  0.000  0.000  0.000  0.000  0.000  0.000  0.000  0.000  0.000  0.000  0.000  0.020
    7  0.000  0.001  0.001  0.000  0.000  0.000  0.000  0.000  0.000  0.000  0.000  0.000  0.000  0.000  0.000  0.000  0.002
    8  0.000  0.000  0.000  0.001  0.000  0.000  0.000  0.000  0.000  0.000  0.000  0.000  0.000  0.000  0.000  0.000  0.001
    9  0.000  0.002  0.000  0.024  0.000  0.000  0.000  0.000  0.000  0.000  0.000  0.000  0.000  0.000  0.000  0.000  0.026
   10  0.000  0.000  0.002  0.242  0.000  0.000  0.000  0.000  0.000  0.000  0.000  0.000  0.000  0.000  0.000  0.000  0.244
   11  0.000  0.001  0.007  0.037  0.000  0.000  0.000  0.000  0.000  0.000  0.000  0.000  0.000  0.000  0.000  0.000  0.045
   12  0.000  0.000  0.000  0.000  0.000  0.000  0.000  0.000  0.000  0.000  0.000  0.000  0.000  0.000  0.000  0.000  0.001
   13  0.000  0.000  0.001  0.002  0.000  0.000  0.000  0.000  0.000  0.000  0.000  0.000  0.000  0.000  0.000  0.000  0.003
   14  0.000  0.032  0.000  0.219  0.000  0.000  0.000  0.000  0.000  0.000  0.000  0.000  0.000  0.000  0.000  0.000  0.251
   15  0.000  0.000  0.000  0.001  0.000  0.000  0.000  0.000  0.000  0.000  0.000  0.000  0.000  0.000  0.000  0.000  0.001
   16  0.000  0.000  0.000  0.000  0.000  0.000  0.000  0.000  0.000  0.000  0.000  0.000  0.000  0.000  0.000  0.000  0.000
   17  0.000  0.000  0.000  0.001  0.000  0.000  0.000  0.000  0.000  0.000  0.000  0.000  0.000  0.000  0.000  0.000  0.001
   18  0.000  0.000  0.002  0.005  0.000  0.000  0.000  0.000  0.000  0.000  0.000  0.000  0.000  0.000  0.000  0.000  0.007
   19  0.000  0.000  0.000  0.000  0.000  0.000  0.000  0.000  0.000  0.000  0.000  0.000  0.000  0.000  0.000  0.000  0.000
   20  0.000  0.000  0.001  0.019  0.000  0.000  0.000  0.000  0.000  0.000  0.000  0.000  0.000  0.000  0.000  0.000  0.021
   21  0.000  0.000  0.000  0.000  0.000  0.000  0.000  0.000  0.000  0.000  0.000  0.000  0.000  0.000  0.000  0.000  0.000
   22  0.000  0.000  0.000  0.001  0.000  0.000  0.000  0.000  0.000  0.000  0.000  0.000  0.000  0.000  0.000  0.000  0.001
   23  0.000  0.000  0.000  0.002  0.000  0.000  0.000  0.002  0.000  0.000  0.000  0.000  0.000  0.000  0.000  0.000  0.005
   24  0.000  0.000  0.000  0.000  0.000  0.000  0.000  0.000  0.000  0.000  0.000  0.000  0.000  0.000  0.000  0.000  0.002
   25  0.000  0.000  0.000  0.000  0.000  0.000  0.000  0.000  0.000  0.000  0.000  0.000  0.000  0.000  0.000  0.000  0.000
   26  0.000  0.000  0.000  0.000  0.000  0.000  0.000  0.000  0.000  0.000  0.000  0.000  0.000  0.000  0.000  0.000  0.000
   27  0.000  0.000  0.001  0.001  0.000  0.000  0.000  0.002  0.000  0.000  0.000  0.000  0.000  0.001  0.000  0.000  0.006
tot    0.001  0.041  0.021  0.571  0.002  0.001  0.001  0.004  0.001  0.001  0.000  0.000  0.001  0.001  0.000  0.001  0.648
```

The filled states of r²SCAN, per eV and atom, summed from VASP's projections with a Gaussian of standard deviation 0.15 eV, and the two spectra in barns per eV and atom, are below. Rows with next to no filled states are left out.

| Binding energy (eV) | Mg s | Mg p | Mg d | Br s | Br p | Ba s | Ba p | Ba d | At 1.5 keV | At 6 keV |
| --- | --- | --- | --- | --- | --- | --- | --- | --- | --- | --- |
| -0.4 | 0.000 | 0.000 | 0.000 | 0.000 | 0.001 | 0.000 | 0.000 | 0.000 | 16.6 | 0.456 |
| -0.2 | 0.000 | 0.000 | 0.000 | 0.000 | 0.015 | 0.000 | 0.000 | 0.000 | 78.1 | 2.15 |
| 0.0 | 0.000 | 0.001 | 0.001 | 0.000 | 0.111 | 0.000 | 0.001 | 0.001 | 245 | 6.75 |
| 0.2 | 0.000 | 0.003 | 0.003 | 0.001 | 0.388 | 0.000 | 0.003 | 0.003 | 539 | 14.8 |
| 0.4 | 0.001 | 0.006 | 0.006 | 0.001 | 0.716 | 0.000 | 0.006 | 0.005 | 878 | 24.1 |
| 0.6 | 0.001 | 0.008 | 0.010 | 0.002 | 0.948 | 0.001 | 0.008 | 0.007 | 1140 | 31.5 |
| 0.8 | 0.001 | 0.008 | 0.011 | 0.002 | 1.025 | 0.001 | 0.009 | 0.009 | 1280 | 35.3 |
| 1.0 | 0.001 | 0.008 | 0.012 | 0.002 | 1.021 | 0.001 | 0.010 | 0.011 | 1300 | 35.9 |
| 1.2 | 0.001 | 0.009 | 0.012 | 0.002 | 0.973 | 0.001 | 0.011 | 0.012 | 1250 | 34.5 |
| 1.4 | 0.002 | 0.010 | 0.010 | 0.002 | 0.869 | 0.001 | 0.011 | 0.012 | 1130 | 31.3 |
| 1.6 | 0.002 | 0.011 | 0.008 | 0.002 | 0.721 | 0.001 | 0.012 | 0.011 | 988 | 27.6 |
| 1.8 | 0.002 | 0.014 | 0.006 | 0.002 | 0.615 | 0.001 | 0.013 | 0.009 | 873 | 24.5 |
| 2.0 | 0.002 | 0.019 | 0.005 | 0.003 | 0.578 | 0.002 | 0.013 | 0.008 | 810 | 22.9 |
| 2.2 | 0.002 | 0.026 | 0.004 | 0.004 | 0.584 | 0.003 | 0.012 | 0.007 | 772 | 21.8 |
| 2.4 | 0.002 | 0.030 | 0.003 | 0.004 | 0.553 | 0.003 | 0.010 | 0.006 | 705 | 19.9 |
| 2.6 | 0.003 | 0.028 | 0.002 | 0.003 | 0.446 | 0.003 | 0.007 | 0.005 | 581 | 16.4 |
| 2.8 | 0.006 | 0.021 | 0.001 | 0.003 | 0.297 | 0.002 | 0.004 | 0.003 | 435 | 12.3 |
| 3.0 | 0.020 | 0.011 | 0.001 | 0.004 | 0.201 | 0.001 | 0.002 | 0.002 | 329 | 9.31 |
| 3.2 | 0.041 | 0.003 | 0.001 | 0.007 | 0.188 | 0.000 | 0.001 | 0.001 | 278 | 7.92 |
| 3.4 | 0.047 | 0.001 | 0.001 | 0.006 | 0.186 | 0.000 | 0.001 | 0.001 | 240 | 6.84 |
| 3.6 | 0.034 | 0.000 | 0.000 | 0.004 | 0.128 | 0.000 | 0.001 | 0.001 | 172 | 4.9 |
| 3.8 | 0.012 | 0.000 | 0.000 | 0.001 | 0.043 | 0.000 | 0.000 | 0.000 | 89 | 2.53 |
| 4.0 | 0.001 | 0.000 | 0.000 | 0.000 | 0.004 | 0.000 | 0.000 | 0.000 | 30.3 | 0.858 |
| 10.8 | 0.000 | 0.000 | 0.000 | 0.001 | 0.000 | 0.000 | 0.011 | 0.000 | 145 | 7.29 |
| 11.0 | 0.000 | 0.000 | 0.000 | 0.014 | 0.001 | 0.000 | 0.169 | 0.000 | 488 | 24.5 |
| 11.2 | 0.000 | 0.000 | 0.000 | 0.048 | 0.002 | 0.000 | 0.621 | 0.000 | 1090 | 54.8 |
| 11.4 | 0.000 | 0.000 | 0.000 | 0.077 | 0.005 | 0.000 | 1.238 | 0.000 | 1700 | 84.9 |
| 11.6 | 0.000 | 0.000 | 0.000 | 0.069 | 0.007 | 0.000 | 1.568 | 0.000 | 1770 | 88.2 |
| 11.8 | 0.000 | 0.000 | 0.000 | 0.020 | 0.004 | 0.000 | 0.670 | 0.000 | 1160 | 57.7 |
| 12.0 | 0.000 | 0.000 | 0.000 | 0.002 | 0.000 | 0.000 | 0.073 | 0.000 | 455 | 22.7 |
| 12.2 | 0.000 | 0.000 | 0.000 | 0.000 | 0.000 | 0.000 | 0.002 | 0.000 | 104 | 5.19 |
| 13.0 | 0.000 | 0.000 | 0.000 | 0.020 | 0.000 | 0.000 | 0.001 | 0.000 | 157 | 9.44 |
| 13.2 | 0.000 | 0.001 | 0.001 | 0.217 | 0.000 | 0.000 | 0.006 | 0.000 | 470 | 28.2 |
| 13.4 | 0.001 | 0.002 | 0.002 | 0.655 | 0.000 | 0.000 | 0.020 | 0.000 | 934 | 56 |
| 13.6 | 0.001 | 0.004 | 0.002 | 0.980 | 0.001 | 0.000 | 0.035 | 0.000 | 1350 | 80.8 |
| 13.8 | 0.002 | 0.005 | 0.002 | 1.162 | 0.001 | 0.001 | 0.050 | 0.000 | 1490 | 89.3 |
| 14.0 | 0.004 | 0.004 | 0.001 | 0.915 | 0.001 | 0.001 | 0.044 | 0.000 | 1270 | 75.8 |
| 14.2 | 0.004 | 0.002 | 0.000 | 0.490 | 0.000 | 0.000 | 0.024 | 0.000 | 830 | 49.6 |
| 14.4 | 0.003 | 0.001 | 0.000 | 0.214 | 0.000 | 0.000 | 0.009 | 0.000 | 429 | 25.6 |
| 14.6 | 0.001 | 0.000 | 0.000 | 0.071 | 0.000 | 0.000 | 0.003 | 0.000 | 176 | 10.5 |
| 14.8 | 0.000 | 0.000 | 0.000 | 0.006 | 0.000 | 0.000 | 0.000 | 0.000 | 53.5 | 3.2 |
| 26.2 | 0.000 | 0.000 | 0.000 | 0.000 | 0.000 | 0.010 | 0.000 | 0.000 | 81.6 | 5.67 |
| 26.4 | 0.000 | 0.000 | 0.000 | 0.000 | 0.000 | 0.107 | 0.000 | 0.000 | 257 | 17.8 |
| 26.6 | 0.000 | 0.000 | 0.000 | 0.000 | 0.000 | 0.325 | 0.000 | 0.000 | 538 | 37.4 |
| 26.8 | 0.000 | 0.000 | 0.000 | 0.000 | 0.000 | 0.686 | 0.000 | 0.000 | 734 | 51 |
| 27.0 | 0.000 | 0.000 | 0.000 | 0.000 | 0.000 | 0.493 | 0.000 | 0.000 | 610 | 42.3 |
| 27.2 | 0.000 | 0.000 | 0.000 | 0.000 | 0.000 | 0.068 | 0.000 | 0.000 | 291 | 20.2 |
| 27.4 | 0.000 | 0.000 | 0.000 | 0.000 | 0.000 | 0.002 | 0.000 | 0.000 | 77.4 | 5.38 |

The peaks at 1.5 keV are below. A peak's place in LAK is the energy that has the same share of the electrons above it.

| Phase | Binding energy (eV) | In LAK (eV) | Height (b/eV per atom) | Made of |
| --- | --- | --- | --- | --- |
| S1 | 0.9 ± <0.1 | 0.9 | 1300 | Br p 97% |
| S1 | 11.5 ± <0.1 | 11.5 | 1830 | Ba p 95% |
| S1 | 13.8 ± <0.1 | 13.8 | 1490 | Br s 96% |
| S1 | 26.8 ± <0.1 | 26.8 | 734 | Ba s 100% |

## BaBr2, a competing phase

In r²SCAN, on a 6×4×3 mesh, the highest filled level is at 1.0697 eV. The settings and the last cycles are below, and then, as a sample of VASP's projections, those of the highest filled band at the first k-point. The atoms are 8 Br, 4 Ba, in that order.

```
ENCUT = 500
ISMEAR = 0
SIGMA = 0.03
METAGGA = R2SCAN
LORBIT = 1
RWIGS = 1.2 1.45

       N       E                     dE             d eps       ncg     rms          rms(c)
DAV:   7    -0.247697921492E+03   -0.15794E-04   -0.33949E-05  2378   0.355E-02    0.111E-02
DAV:   8    -0.247697921289E+03    0.20282E-06   -0.45368E-06  2205   0.328E-02
   1 F= -.24769792E+03 E0= -.24769792E+03  d E =-.823279E-11

band    48 # energy    1.06973578 # occ.  2.00000000
ion      s     py     pz     px    dxy    dyz    dz2    dxz  x2-y2  fy3x2   fxyz   fyz2    fz3   fxz2   fzx2    fx3    tot
    1  0.000  0.000  0.001  0.077  0.000  0.000  0.000  0.000  0.000  0.000  0.000  0.000  0.000  0.000  0.000  0.000  0.078
    2  0.000  0.000  0.001  0.077  0.000  0.000  0.000  0.000  0.000  0.000  0.000  0.000  0.000  0.000  0.000  0.000  0.078
    3  0.000  0.000  0.001  0.077  0.000  0.000  0.000  0.000  0.000  0.000  0.000  0.000  0.000  0.000  0.000  0.000  0.078
    4  0.000  0.000  0.001  0.077  0.000  0.000  0.000  0.000  0.000  0.000  0.000  0.000  0.000  0.000  0.000  0.000  0.078
    5  0.000  0.000  0.001  0.076  0.000  0.000  0.000  0.000  0.000  0.000  0.000  0.000  0.000  0.000  0.000  0.000  0.077
    6  0.000  0.000  0.001  0.076  0.000  0.000  0.000  0.000  0.000  0.000  0.000  0.000  0.000  0.000  0.000  0.000  0.077
    7  0.000  0.000  0.001  0.076  0.000  0.000  0.000  0.000  0.000  0.000  0.000  0.000  0.000  0.000  0.000  0.000  0.077
    8  0.000  0.000  0.001  0.076  0.000  0.000  0.000  0.000  0.000  0.000  0.000  0.000  0.000  0.000  0.000  0.000  0.077
    9  0.000  0.000  0.000  0.003  0.000  0.000  0.001  0.000  0.000  0.000  0.000  0.000  0.000  0.000  0.000  0.000  0.004
   10  0.000  0.000  0.000  0.003  0.000  0.000  0.001  0.000  0.000  0.000  0.000  0.000  0.000  0.000  0.000  0.000  0.004
   11  0.000  0.000  0.000  0.003  0.000  0.000  0.001  0.000  0.000  0.000  0.000  0.000  0.000  0.000  0.000  0.000  0.004
   12  0.000  0.000  0.000  0.003  0.000  0.000  0.001  0.000  0.000  0.000  0.000  0.000  0.000  0.000  0.000  0.000  0.004
tot    0.000  0.000  0.007  0.627  0.000  0.000  0.002  0.000  0.002  0.000  0.000  0.000  0.000  0.000  0.000  0.000  0.640
```

In LAK, on a 6×4×3 mesh, the highest filled level is at 1.1340 eV. The settings and the last cycles are below, and then, as a sample of VASP's projections, those of the highest filled band at the first k-point. The atoms are 8 Br, 4 Ba, in that order.

```
ENCUT = 500
ISMEAR = 0
SIGMA = 0.03
METAGGA = LAK
LORBIT = 1
RWIGS = 1.2 1.45

       N       E                     dE             d eps       ncg     rms          rms(c)
DAV:   8     0.252332604784E+03    0.29253E-04   -0.72652E-05  3255   0.438E-02    0.173E-02
DAV:   9     0.252332613038E+03    0.82541E-05   -0.12482E-05  2156   0.299E-02
   1 F= 0.25233261E+03 E0= 0.25233261E+03  d E =-.127915E-20

band    48 # energy    1.13404566 # occ.  2.00000000
ion      s     py     pz     px    dxy    dyz    dz2    dxz  x2-y2  fy3x2   fxyz   fyz2    fz3   fxz2   fzx2    fx3    tot
    1  0.000  0.000  0.001  0.076  0.000  0.000  0.000  0.000  0.000  0.000  0.000  0.000  0.000  0.000  0.000  0.000  0.077
    2  0.000  0.000  0.001  0.076  0.000  0.000  0.000  0.000  0.000  0.000  0.000  0.000  0.000  0.000  0.000  0.000  0.077
    3  0.000  0.000  0.001  0.076  0.000  0.000  0.000  0.000  0.000  0.000  0.000  0.000  0.000  0.000  0.000  0.000  0.077
    4  0.000  0.000  0.001  0.076  0.000  0.000  0.000  0.000  0.000  0.000  0.000  0.000  0.000  0.000  0.000  0.000  0.077
    5  0.000  0.000  0.001  0.077  0.000  0.000  0.000  0.000  0.000  0.000  0.000  0.000  0.000  0.000  0.000  0.000  0.078
    6  0.000  0.000  0.001  0.077  0.000  0.000  0.000  0.000  0.000  0.000  0.000  0.000  0.000  0.000  0.000  0.000  0.078
    7  0.000  0.000  0.001  0.077  0.000  0.000  0.000  0.000  0.000  0.000  0.000  0.000  0.000  0.000  0.000  0.000  0.078
    8  0.000  0.000  0.001  0.077  0.000  0.000  0.000  0.000  0.000  0.000  0.000  0.000  0.000  0.000  0.000  0.000  0.078
    9  0.000  0.000  0.000  0.003  0.000  0.000  0.001  0.000  0.000  0.000  0.000  0.000  0.000  0.000  0.000  0.000  0.004
   10  0.000  0.000  0.000  0.003  0.000  0.000  0.001  0.000  0.000  0.000  0.000  0.000  0.000  0.000  0.000  0.000  0.004
   11  0.000  0.000  0.000  0.003  0.000  0.000  0.001  0.000  0.000  0.000  0.000  0.000  0.000  0.000  0.000  0.000  0.004
   12  0.000  0.000  0.000  0.003  0.000  0.000  0.001  0.000  0.000  0.000  0.000  0.000  0.000  0.000  0.000  0.000  0.004
tot    0.000  0.000  0.007  0.625  0.000  0.000  0.002  0.000  0.002  0.000  0.000  0.000  0.000  0.000  0.000  0.000  0.637
```

The filled states of r²SCAN, per eV and atom, summed from VASP's projections with a Gaussian of standard deviation 0.15 eV, and the two spectra in barns per eV and atom, are below. Rows with next to no filled states are left out.

| Binding energy (eV) | Br s | Br p | Ba s | Ba p | Ba d | At 1.5 keV | At 6 keV |
| --- | --- | --- | --- | --- | --- | --- | --- |
| -0.4 | 0.000 | 0.002 | 0.000 | 0.000 | 0.000 | 59.7 | 1.66 |
| -0.2 | 0.000 | 0.056 | 0.000 | 0.001 | 0.000 | 250 | 6.94 |
| 0.0 | 0.000 | 0.429 | 0.000 | 0.007 | 0.004 | 642 | 17.8 |
| 0.2 | 0.001 | 0.964 | 0.001 | 0.014 | 0.012 | 1090 | 30.1 |
| 0.4 | 0.001 | 1.101 | 0.001 | 0.014 | 0.017 | 1380 | 38.3 |
| 0.6 | 0.002 | 1.187 | 0.001 | 0.016 | 0.021 | 1490 | 41.2 |
| 0.8 | 0.002 | 1.135 | 0.002 | 0.018 | 0.021 | 1430 | 39.9 |
| 1.0 | 0.003 | 0.907 | 0.002 | 0.017 | 0.019 | 1300 | 36.5 |
| 1.2 | 0.003 | 0.860 | 0.002 | 0.023 | 0.019 | 1210 | 34.2 |
| 1.4 | 0.003 | 0.830 | 0.002 | 0.028 | 0.019 | 1160 | 33.3 |
| 1.6 | 0.003 | 0.813 | 0.003 | 0.032 | 0.020 | 1130 | 32.7 |
| 1.8 | 0.003 | 0.780 | 0.005 | 0.032 | 0.019 | 1060 | 30.8 |
| 2.0 | 0.002 | 0.681 | 0.007 | 0.023 | 0.016 | 924 | 26.8 |
| 2.2 | 0.002 | 0.566 | 0.009 | 0.013 | 0.012 | 693 | 20.1 |
| 2.4 | 0.001 | 0.246 | 0.004 | 0.004 | 0.006 | 397 | 11.5 |
| 2.6 | 0.000 | 0.038 | 0.001 | 0.000 | 0.001 | 154 | 4.44 |
| 2.8 | 0.000 | 0.002 | 0.000 | 0.000 | 0.000 | 37.8 | 1.09 |
| 10.4 | 0.001 | 0.000 | 0.000 | 0.005 | 0.000 | 138 | 6.99 |
| 10.6 | 0.016 | 0.000 | 0.000 | 0.114 | 0.000 | 563 | 28.4 |
| 10.8 | 0.088 | 0.002 | 0.000 | 0.708 | 0.000 | 1500 | 75.3 |
| 11.0 | 0.142 | 0.006 | 0.000 | 1.739 | 0.000 | 2730 | 136 |
| 11.2 | 0.095 | 0.015 | 0.000 | 2.995 | 0.000 | 3350 | 167 |
| 11.4 | 0.029 | 0.011 | 0.000 | 2.003 | 0.000 | 2620 | 130 |
| 11.6 | 0.003 | 0.002 | 0.000 | 0.300 | 0.000 | 1220 | 60.6 |
| 11.8 | 0.000 | 0.000 | 0.000 | 0.009 | 0.000 | 325 | 16.1 |
| 12.8 | 0.033 | 0.000 | 0.000 | 0.001 | 0.000 | 297 | 17.8 |
| 13.0 | 0.442 | 0.000 | 0.000 | 0.012 | 0.000 | 813 | 48.7 |
| 13.2 | 1.224 | 0.000 | 0.000 | 0.041 | 0.001 | 1340 | 80.1 |
| 13.4 | 0.977 | 0.000 | 0.001 | 0.053 | 0.001 | 1510 | 90.2 |
| 13.6 | 0.942 | 0.000 | 0.001 | 0.087 | 0.001 | 1380 | 82.3 |
| 13.8 | 0.770 | 0.000 | 0.002 | 0.081 | 0.000 | 1030 | 61.4 |
| 14.0 | 0.214 | 0.000 | 0.000 | 0.024 | 0.000 | 541 | 32.1 |
| 14.2 | 0.015 | 0.000 | 0.000 | 0.002 | 0.000 | 176 | 10.5 |
| 26.0 | 0.000 | 0.000 | 0.010 | 0.000 | 0.000 | 256 | 17.8 |
| 26.2 | 0.000 | 0.000 | 0.294 | 0.000 | 0.000 | 817 | 56.8 |
| 26.4 | 0.000 | 0.000 | 1.417 | 0.000 | 0.000 | 1410 | 97.9 |
| 26.6 | 0.000 | 0.000 | 1.157 | 0.000 | 0.000 | 1310 | 91.3 |
| 26.8 | 0.000 | 0.000 | 0.160 | 0.000 | 0.000 | 662 | 46 |
| 27.0 | 0.000 | 0.000 | 0.004 | 0.000 | 0.000 | 180 | 12.5 |

The peaks at 1.5 keV are below. A peak's place in LAK is the energy that has the same share of the electrons above it.

| Phase | Binding energy (eV) | In LAK (eV) | Height (b/eV per atom) | Made of |
| --- | --- | --- | --- | --- |
| BaBr2 | 0.6 ± <0.1 | 0.6 | 1490 | Br p 95% |
| BaBr2 | 11.2 ± <0.1 | 11.2 | 3350 | Ba p 96% |
| BaBr2 | 13.4 ± <0.1 | 13.4 | 1510 | Br s 94% |
| BaBr2 | 26.5 ± <0.1 | 26.5 | 1470 | Ba s 100% |

## MgBr2, a competing phase

In r²SCAN, on a 9×8×5 mesh, the highest filled level is at -0.1364 eV. The settings and the last cycles are below, and then, as a sample of VASP's projections, those of the highest filled band at the first k-point. The atoms are 1 Mg, 2 Br, in that order.

```
ENCUT = 500
ISMEAR = 0
SIGMA = 0.03
METAGGA = R2SCAN
LORBIT = 1
RWIGS = 1.41 1.2

       N       E                     dE             d eps       ncg     rms          rms(c)
DAV:   5    -0.358190554657E+02   -0.53793E-06   -0.13366E-04  6928   0.868E-02    0.886E-03
DAV:   6    -0.358190555602E+02   -0.94518E-07   -0.69176E-06  7504   0.162E-02
   1 F= -.35819056E+02 E0= -.35819056E+02  d E =-.194561E-21

band     8 # energy   -0.13642092 # occ.  2.00000000
ion      s     py     pz     px    dxy    dyz    dz2    dxz  x2-y2    tot
    1  0.000  0.000  0.015  0.000  0.000  0.000  0.000  0.000  0.000  0.015
    2  0.001  0.000  0.327  0.000  0.000  0.000  0.000  0.000  0.000  0.328
    3  0.001  0.000  0.327  0.000  0.000  0.000  0.000  0.000  0.000  0.328
tot    0.001  0.000  0.670  0.000  0.000  0.000  0.000  0.000  0.000  0.671
```

In LAK, on a 9×8×5 mesh, the highest filled level is at -0.1119 eV. The settings and the last cycles are below, and then, as a sample of VASP's projections, those of the highest filled band at the first k-point. The atoms are 1 Mg, 2 Br, in that order.

```
ENCUT = 500
ISMEAR = 0
SIGMA = 0.03
METAGGA = LAK
LORBIT = 1
RWIGS = 1.41 1.2

       N       E                     dE             d eps       ncg     rms          rms(c)
DAV:   7     0.291481975766E+02   -0.12607E-04   -0.14987E-05  6040   0.377E-02    0.179E-03
DAV:   8     0.291481984643E+02    0.88766E-06   -0.27512E-07  3576   0.498E-03
   1 F= 0.29148198E+02 E0= 0.29148198E+02  d E =-.156297E-22

band     8 # energy   -0.11186111 # occ.  2.00000000
ion      s     py     pz     px    dxy    dyz    dz2    dxz  x2-y2    tot
    1  0.000  0.000  0.015  0.000  0.000  0.000  0.000  0.000  0.000  0.015
    2  0.001  0.000  0.325  0.000  0.000  0.000  0.000  0.000  0.000  0.326
    3  0.001  0.000  0.325  0.000  0.000  0.000  0.000  0.000  0.000  0.326
tot    0.001  0.000  0.666  0.000  0.000  0.000  0.000  0.000  0.000  0.667
```

The filled states of r²SCAN, per eV and atom, summed from VASP's projections with a Gaussian of standard deviation 0.15 eV, and the two spectra in barns per eV and atom, are below. Rows with next to no filled states are left out.

| Binding energy (eV) | Mg s | Mg p | Mg d | Br s | Br p | At 1.5 keV | At 6 keV |
| --- | --- | --- | --- | --- | --- | --- | --- |
| -0.2 | 0.000 | 0.000 | 0.000 | 0.000 | 0.015 | 95.7 | 2.6 |
| 0.0 | 0.000 | 0.003 | 0.002 | 0.000 | 0.144 | 307 | 8.32 |
| 0.2 | 0.000 | 0.010 | 0.010 | 0.001 | 0.493 | 679 | 18.4 |
| 0.4 | 0.000 | 0.015 | 0.027 | 0.002 | 0.934 | 1110 | 30 |
| 0.6 | 0.001 | 0.021 | 0.042 | 0.003 | 1.255 | 1380 | 37.5 |
| 0.8 | 0.002 | 0.025 | 0.039 | 0.003 | 1.177 | 1380 | 37.5 |
| 1.0 | 0.003 | 0.029 | 0.027 | 0.002 | 0.901 | 1210 | 32.9 |
| 1.2 | 0.005 | 0.044 | 0.016 | 0.003 | 0.789 | 1040 | 28.1 |
| 1.4 | 0.006 | 0.051 | 0.010 | 0.004 | 0.713 | 892 | 24.2 |
| 1.6 | 0.005 | 0.046 | 0.007 | 0.004 | 0.570 | 746 | 20.3 |
| 1.8 | 0.005 | 0.040 | 0.007 | 0.003 | 0.465 | 599 | 16.3 |
| 2.0 | 0.005 | 0.031 | 0.005 | 0.002 | 0.347 | 467 | 12.7 |
| 2.2 | 0.005 | 0.024 | 0.004 | 0.002 | 0.248 | 382 | 10.4 |
| 2.4 | 0.005 | 0.026 | 0.004 | 0.003 | 0.251 | 390 | 10.7 |
| 2.6 | 0.012 | 0.037 | 0.005 | 0.007 | 0.346 | 495 | 13.8 |
| 2.8 | 0.040 | 0.048 | 0.005 | 0.016 | 0.507 | 634 | 17.8 |
| 3.0 | 0.090 | 0.035 | 0.005 | 0.023 | 0.568 | 691 | 19.5 |
| 3.2 | 0.109 | 0.013 | 0.005 | 0.017 | 0.466 | 604 | 17 |
| 3.4 | 0.077 | 0.003 | 0.004 | 0.007 | 0.288 | 414 | 11.6 |
| 3.6 | 0.033 | 0.001 | 0.002 | 0.002 | 0.118 | 216 | 6.02 |
| 3.8 | 0.006 | 0.000 | 0.000 | 0.000 | 0.023 | 81.6 | 2.26 |
| 4.0 | 0.000 | 0.000 | 0.000 | 0.000 | 0.001 | 20.9 | 0.578 |
| 13.0 | 0.000 | 0.000 | 0.000 | 0.003 | 0.000 | 144 | 8.66 |
| 13.2 | 0.000 | 0.001 | 0.001 | 0.127 | 0.000 | 571 | 34.4 |
| 13.4 | 0.001 | 0.007 | 0.008 | 0.962 | 0.001 | 1310 | 78.8 |
| 13.6 | 0.004 | 0.017 | 0.011 | 1.741 | 0.003 | 1790 | 108 |
| 13.8 | 0.007 | 0.014 | 0.004 | 1.134 | 0.003 | 1570 | 94.2 |
| 14.0 | 0.010 | 0.006 | 0.001 | 0.550 | 0.002 | 989 | 59.5 |
| 14.2 | 0.009 | 0.002 | 0.000 | 0.301 | 0.001 | 516 | 31 |
| 14.4 | 0.004 | 0.000 | 0.000 | 0.097 | 0.000 | 224 | 13.4 |
| 14.6 | 0.000 | 0.000 | 0.000 | 0.010 | 0.000 | 71.4 | 4.28 |

The peaks at 1.5 keV are below. A peak's place in LAK is the energy that has the same share of the electrons above it.

| Phase | Binding energy (eV) | In LAK (eV) | Height (b/eV per atom) | Made of |
| --- | --- | --- | --- | --- |
| MgBr2 | 0.7 ± <0.1 | 0.7 | 1420 | Br p 100% |
| MgBr2 | 3.0 ± 0.1 | 2.9 | 691 | Br p 91% |
| MgBr2 | 13.6 ± <0.1 | 13.6 | 1790 | Br s 100% |

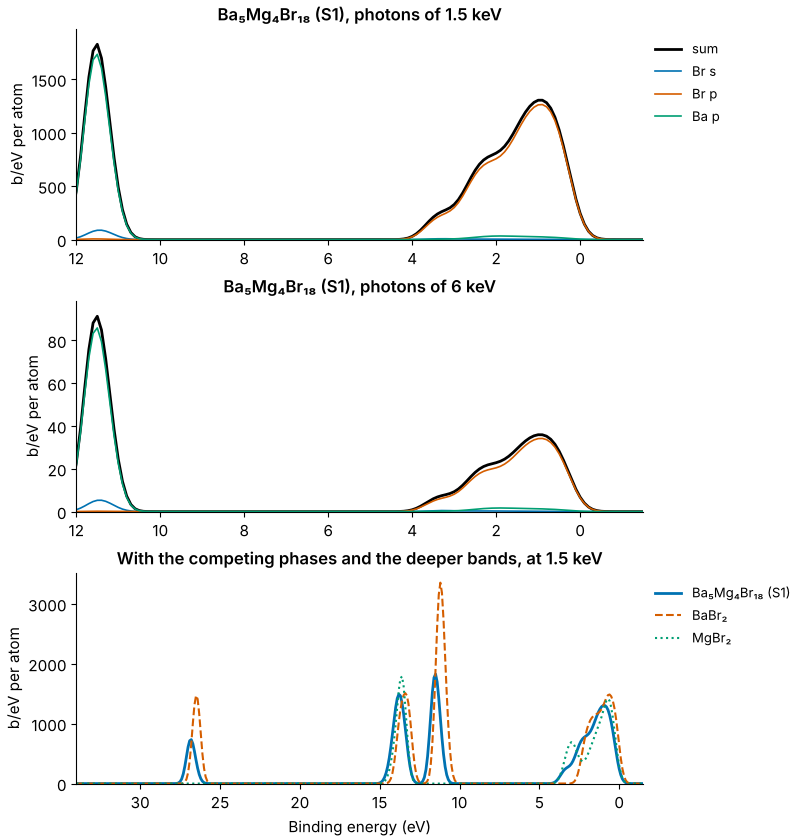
The valence photoemission of Ba5Mg4Br18 (S1) in r²SCAN without spin–orbit coupling, by orbital at two photon energies, and beside its competing phases. Each crystal's energies are counted from its own valence top, or Fermi level if it has no gap, and lines are drawn 0.6 eV wide. The first two panels are scaled to the upper band, so a deeper peak may run off them.

## Wall times

Each is the whole time from the start to the converged result. Like runs can differ several times over from one machine to another.

```
VASP, r²SCAN, valence states, Ba5Mg4Br18 (S1), 27 atoms, 500 eV, 4×4×2 k-points: 10.3 min on 16 virtual CPU cores (AMD EPYC)
VASP, LAK, valence states, Ba5Mg4Br18 (S1), 27 atoms, 500 eV, 4×4×2 k-points: 8.2 min on 16 virtual CPU cores (AMD EPYC)
VASP, r²SCAN, valence states, BaBr2, 12 atoms, 500 eV, 6×4×3 k-points: 2.1 min on 16 virtual CPU cores (AMD EPYC)
VASP, LAK, valence states, BaBr2, 12 atoms, 500 eV, 6×4×3 k-points: 2.5 min on 16 virtual CPU cores (AMD EPYC)
VASP, r²SCAN, valence states, MgBr2, 3 atoms, 500 eV, 9×8×5 k-points: 0.82 min on 16 virtual CPU cores (AMD EPYC)
VASP, LAK, valence states, MgBr2, 3 atoms, 500 eV, 9×8×5 k-points: 0.78 min on 16 virtual CPU cores (AMD EPYC)
```
